# The orderings of Al2ZnW3O13 on framework F3

The nominal charges in Al2ZnW3O13 are Al +3, Zn +2, W +6 and O -2. This lists ways in which its elements can be arranged on one framework, each relaxed, atoms and cell together. These energies come from a learned interatomic potential, not from DFT, and are for static structures at zero pressure.

Framework F3 was taken from state S3. In its cell of 38 atoms, Al and Zn share sites, which gives 15 arrangements. With the shared sites taken as alike it has space group P1, and 1 symmetry operations map the cell on itself. Symmetry leaves 15 distinct ones, and all were relaxed.

The mean cell, in Å and degrees: a 7.340, b 7.408, c 9.622, α 99.3, β 99.0, γ 118.2
Its other atoms, in fractional coordinates:
W 0.983 0.651 0.259
W 0.982 0.794 0.752
W 0.495 0.474 0.254
W 0.674 0.159 0.275
W 0.309 0.313 0.764
W 0.492 0.000 0.782
O 0.800 0.091 0.137
O 0.165 0.372 0.894
O 0.743 0.213 0.879
O 0.059 0.703 0.911
O 0.962 0.823 0.148
O 0.234 0.250 0.142
O 0.994 0.011 0.661
O 0.797 0.707 0.371
O 0.535 0.291 0.361
O 0.414 0.152 0.667
O 0.161 0.739 0.660
O 0.952 0.426 0.372
O 0.398 0.957 0.148
O 0.082 0.526 0.128
O 0.512 0.648 0.128
O 0.469 0.820 0.903
O 0.915 0.948 0.920
O 0.564 0.519 0.873
O 0.706 0.027 0.405
O 0.422 0.592 0.398
O 0.547 0.864 0.633
O 0.247 0.414 0.621
O 0.220 0.812 0.398
O 0.731 0.611 0.639
O 0.297 0.076 0.882
O 0.681 0.396 0.159
The shared sites:
1 0.731 0.855 0.518
2 0.979 0.238 0.014
3 0.707 0.795 0.018
4 0.229 0.594 0.511
5 0.175 0.981 0.050
6 0.274 0.660 0.010

Each line gives the elements on the shared sites in that order, the space group before relaxing if it isn't P1, the number of arrangements that symmetry makes the same as this one, the relaxed volume in Å³/atom, and the energy in meV per atom above the lowest state of Al2ZnW3O13 that the search found. 

Al Zn Al Zn Al Al, ×1, 11.54, +19.8
Al Zn Al Al Zn Al, ×1, 11.44, +25.8
Al Al Al Zn Zn Al, ×1, 11.47, +14.0
Zn Al Zn Al Al Al, ×1, 11.62, +3.7
Al Al Al Zn Al Zn, ×1, 11.56, +18.2
Al Al Al Al Zn Zn, ×1, 11.43, +21.7
Al Zn Al Al Al Zn, ×1, 11.49, +30.1
Al Al Zn Zn Al Al, ×1, 11.59, +13.6
Zn Al Al Al Al Zn, ×1, 11.57, +12.4
Al Al Zn Al Zn Al, ×1, 11.46, +19.4
Al Zn Zn Al Al Al, ×1, 11.54, +23.1
Zn Zn Al Al Al Al, ×1, 11.57, +11.7
Zn Al Al Al Zn Al, ×1, 11.50, +11.9
Zn Al Al Zn Al Al, ×1, 11.63, +1.1
Al Al Zn Al Al Zn, ×1, 11.57, +19.5

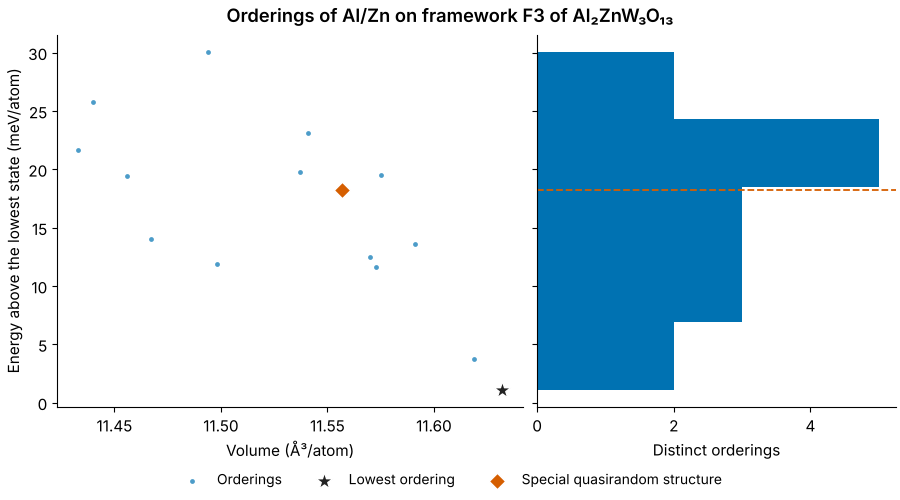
The 15 distinct orderings of Al/Zn in the 38-atom cell of framework F3 lie from +1.1 to +30.1 meV/atom once relaxed. The special quasirandom structure lies at +18.2. The mean over all arrangements is +16.4.
